# Vibrations at the zone centre, in DFT: Y2Ta2Po, polymorph S1

Y2Ta2Po is treated as an alloy, with no charges.

## The relaxed cell

Frequencies are curvatures of the energy at its minimum, and a low one moves a lot with a small error in the structure. So the cell and the atoms were relaxed again with the settings that give the forces: r²SCAN+rVV10 in our DFT code, with projector-augmented waves up to 500 eV and a mesh of 9×6×4 k-points through Γ. All the runs here are without spin polarisation or spin–orbit coupling, so what follows holds for the unpolarised crystal only. Our DFT code's steps follow, between which the energy can also shift slightly as the basis follows the cell. The aim was forces under 0.004 eV/Å and stresses under 0.01 GPa.

| Step | Energy above the lowest (meV/atom) | Largest force component (eV/Å) | Pressure (GPa) |
| --- | --- | --- | --- |
| 1 | 0.219 | 0.0434 | -0.018 |
| 2 | 0.048 | 0.0297 | -0.025 |
| 3 | 0.000 | 0.0038 | 0.003 |
| 4 | 0.003 | 0.0005 | 0.002 |
| 5 | 0.063 | 0.0005 | -0.003 |
| 6 | 0.058 | 0.0009 | 0.000 |
| 7 | 0.062 | 0.0009 | -0.001 |

The volume went from 26.379 to 26.354 Å³ per atom. The total energy at rest is -8900.6269 eV per atom, which compares only with runs of the same build and settings. The space group is Cmcm and the point group mmm. The primitive cell that it returned, averaged over that symmetry, has these vectors, as rows in Å. They fix the Cartesian axes x, y and z of every tensor below:

```
  4.1942    0.0000    0.0000
  0.0000    0.0000    6.0266
  2.0971  -10.4261    0.0000
```

The conventional cell, to whose axes a, b and c the modes' labels refer, is:

```
 4.1942   0.0000   0.0000
 0.0000  20.8521   0.0000
 0.0000   0.0000   6.0266
```

| Atom | Fractional coordinates in the primitive cell |
| --- | --- |
| Y1 | 0.10822 0.75000 0.78355 |
| Y2 | 0.89178 0.25000 0.21645 |
| Y3 | 0.65736 0.25000 0.68528 |
| Y4 | 0.34264 0.75000 0.31472 |
| Ta1 | 0.50000 0.50000 0.00000 |
| Ta2 | 0.50000 0.00000 0.00000 |
| Ta3 | 0.95877 0.75000 0.08247 |
| Ta4 | 0.04123 0.25000 0.91753 |
| Po1 | 0.28018 0.25000 0.43964 |
| Po2 | 0.71982 0.75000 0.56036 |

On the 9×6×4 k-mesh, r²SCAN+rVV10 gives this structure no gap. The levels are filled as a metal's, with a Gaussian smearing of 0.1 eV, and the frequencies can depend on both that width and the mesh. The response to an electric field wasn't calculated, as that is done here only for gaps above 0.3 eV.

## Displaced cells and force constants

Each atom that symmetry doesn't relate to an earlier one was moved by 0.015 Å, in as many directions as its site's symmetry needs, and in both senses unless symmetry turns one into the other. That takes 10 cells, where there would be 60 without symmetry. Our DFT code returned these energies in eV (at zero smearing) and forces along x, y and z in eV/Å, with the shifts in Å:

```
at rest; energy -89006.268932
Y1 0.00010 -0.00028 0.00000
Y2 -0.00010 0.00028 0.00000
Y3 0.00016 0.00003 0.00000
Y4 -0.00016 -0.00003 0.00000
Ta1 0.00000 0.00000 0.00000
Ta2 0.00000 0.00000 0.00000
Ta3 0.00031 0.00032 0.00000
Ta4 -0.00031 -0.00032 0.00000
Po1 -0.00016 -0.00087 0.00000
Po2 0.00016 0.00087 0.00000

Y1 moved by 0.00257 -0.01279 0.00740; energy -89006.268113
Y1 -0.01153 0.11060 -0.02907
Y2 -0.00026 -0.00458 0.00095
Y3 0.00230 0.00547 0.01191
Y4 -0.00065 -0.00626 -0.00109
Ta1 0.00068 -0.01136 -0.00182
Ta2 0.00072 -0.01273 0.01260
Ta3 0.00086 -0.03310 -0.00525
Ta4 0.00213 -0.01405 0.01163
Po1 -0.00025 0.00392 0.00101
Po2 0.00600 -0.03790 -0.00088

Y1 moved by -0.00257 0.01279 -0.00740; energy -89006.268105
Y1 0.01215 -0.11064 0.02846
Y2 0.00007 0.00516 -0.00089
Y3 -0.00202 -0.00544 -0.01235
Y4 0.00036 0.00617 0.00107
Ta1 -0.00062 0.01167 0.00150
Ta2 -0.00058 0.01242 -0.01207
Ta3 -0.00029 0.03251 0.00513
Ta4 -0.00276 0.01286 -0.01097
Po1 -0.00006 -0.00565 -0.00100
Po2 -0.00624 0.04095 0.00109

Y3 moved by 0.00257 -0.01279 0.00740; energy -89006.268468
Y1 0.00229 0.00510 0.01231
Y2 -0.00060 -0.00594 -0.00109
Y3 -0.01043 0.06288 -0.04179
Y4 -0.00043 -0.00500 -0.00033
Ta1 0.00031 -0.00135 0.00244
Ta2 0.00030 -0.00573 -0.00128
Ta3 -0.00036 -0.00081 0.00242
Ta4 0.00506 -0.02239 0.00751
Po1 0.00324 -0.01674 -0.00084
Po2 0.00061 -0.01001 0.02065

Y3 moved by -0.00257 0.01279 -0.00740; energy -89006.268261
Y1 -0.00204 -0.00582 -0.01194
Y2 0.00041 0.00649 0.00108
Y3 0.01072 -0.06270 0.04201
Y4 0.00011 0.00496 0.00037
Ta1 -0.00035 0.00104 -0.00236
Ta2 -0.00036 0.00569 0.00140
Ta3 0.00098 0.00141 -0.00241
Ta4 -0.00541 0.02101 -0.00760
Po1 -0.00385 0.01600 0.00093
Po2 -0.00024 0.01191 -0.02147

Ta1 moved by 0.00296 -0.01471 0.00000; energy -89006.268378
Y1 0.00075 -0.01399 -0.00099
Y2 0.00076 -0.01371 -0.00110
Y3 0.00056 -0.00363 -0.00457
Y4 0.00019 -0.00430 -0.00442
Ta1 -0.03014 0.06870 -0.05432
Ta2 -0.00077 -0.01287 0.01365
Ta3 0.01487 -0.00341 0.02633
Ta4 0.01368 -0.00384 0.02587
Po1 -0.00010 -0.00734 -0.00020
Po2 0.00021 -0.00562 -0.00025

Ta1 moved by 0.00000 0.00000 0.01500; energy -89006.267660
Y1 0.00009 0.00762 0.01088
Y2 -0.00010 0.00875 0.01075
Y3 0.00016 -0.00229 0.00098
Y4 -0.00016 -0.00212 0.00118
Ta1 0.00001 0.05541 -0.17117
Ta2 0.00000 0.01392 0.02020
Ta3 0.00031 -0.04548 0.06333
Ta4 -0.00032 -0.04408 0.06331
Po1 -0.00016 0.00333 0.00027
Po2 0.00016 0.00494 0.00027

Ta3 moved by 0.00257 -0.01279 0.00740; energy -89006.268200
Y1 0.00069 -0.03238 -0.00507
Y2 0.00237 -0.01340 0.01174
Y3 -0.00052 -0.00094 0.00240
Y4 0.00521 -0.02218 0.00766
Ta1 0.01202 -0.01611 0.06977
Ta2 0.01233 0.01013 -0.00763
Ta3 -0.02990 0.09350 -0.07295
Ta4 -0.00223 -0.01128 -0.00535
Po1 -0.00002 -0.00280 -0.00028
Po2 0.00005 -0.00453 -0.00029

Ta3 moved by -0.00257 0.01279 -0.00740; energy -89006.267870
Y1 -0.00045 0.03324 0.00531
Y2 -0.00252 0.01348 -0.01087
Y3 0.00083 0.00130 -0.00243
Y4 -0.00526 0.02126 -0.00745
Ta1 -0.01281 0.01648 -0.06907
Ta2 -0.01250 -0.00975 0.00636
Ta3 0.03112 -0.09283 0.07232
Ta4 0.00162 0.00954 0.00532
Po1 -0.00029 0.00111 0.00025
Po2 0.00026 0.00617 0.00028

Po1 moved by 0.00257 -0.01279 0.00740; energy -89006.268288
Y1 0.00000 0.00452 0.00100
Y2 0.00577 -0.03846 -0.00088
Y3 0.00385 -0.01676 -0.00095
Y4 0.00029 -0.01085 0.02062
Ta1 0.00004 -0.00552 -0.00340
Ta2 0.00005 -0.00574 0.00366
Ta3 0.00045 -0.00166 -0.00026
Ta4 -0.00043 -0.00571 -0.00030
Po1 -0.01208 0.08526 -0.03644
Po2 0.00208 -0.00509 0.01695

Po1 moved by -0.00257 0.01279 -0.00740; energy -89006.268167
Y1 0.00020 -0.00505 -0.00100
Y2 -0.00648 0.04039 0.00110
Y3 -0.00324 0.01598 0.00083
Y4 -0.00057 0.01106 -0.02150
Ta1 -0.00006 0.00552 0.00339
Ta2 -0.00005 0.00576 -0.00366
Ta3 0.00019 0.00224 0.00026
Ta4 -0.00020 0.00501 0.00027
Po1 0.01193 -0.08769 0.03693
Po2 -0.00171 0.00675 -0.01663
```

The force constants are Φ(iα, jβ) = −ΔF(jβ)/Δu(iα), with the forces at rest taken off. In the first cell the force on Y1 changes by -0.11089 eV/Å along its shift, so its spring that way is 0.11089/0.015 = 7.393 eV/Å² from this one sense. The two senses are averaged, and symmetry supplies the other atoms.

An exact Φ is symmetric, and each row sums to zero over the atoms, since moving the whole crystal costs nothing. The raw one is asymmetric by 0.00059 eV/Å² in root mean square and 0.0043 at most, and its sums miss zero by up to 0.0018. Both faults were taken out. That repair, weighted by the masses and applied to a mode's eigenvector, measures the mode's noise, which is taken as no less than the root-mean-square asymmetry divided by the mode's mean mass, weighted by the squared displacements. For the lowest mode its size is 2.13e-05 eV/Å²/amu, which is worth 521.47 × √2.13e-05 = 2.4 cm⁻¹. A mode whose frequency is under its own noise can't be told from zero.

Each site's own block of Φ gives the springs that hold it when all other atoms stand still, and the frequencies at which it would rattle alone:

| Site | Atoms | Principal springs (eV/Å²) | Lone frequencies (cm⁻¹) |
| --- | --- | --- | --- |
| Y1 | 2 | 3.89 4.60 8.65 | 109 119 163 |
| Y3 | 2 | 4.11 4.91 5.67 | 112 123 132 |
| Ta1 | 2 | 3.04 10.19 13.04 | 68 124 140 |
| Ta3 | 2 | 7.28 9.82 11.86 | 105 121 133 |
| Po1 | 2 | 4.67 4.96 6.76 | 78 80 94 |

## The modes

Where an element has no stable isotope, one isotope's mass is used: Po-209. Dividing Φ by the square roots of the two masses gives the dynamical matrix, whose eigenvalues are the squared frequencies. Three are the crystal's rigid translations, which leaves 27 optical modes. The matrix was first split by the point group's representations, so that each mode has a label however close two frequencies lie. By symmetry the optical modes are 4Ag + 4B1g + 4B3g, allowed in Raman spectra alone; 5B1u + 5B2u + 4B3u, allowed in infrared spectra alone; Au, allowed in neither.

For the highest mode the eigenvalue is 0.1188 eV/Å²/amu, and 521.47 × √0.1188 = 179.7 cm⁻¹. The number of atoms that take part is the inverse of the sum of the squares of their shares of the kinetic energy.

| Mode | cm⁻¹ | THz | Symmetry | Allowed in | Atoms taking part | Kinetic energy and motion |
| --- | --- | --- | --- | --- | --- | --- |
| 1 | 31.8 | 0.95 | B2u | infrared | 3.6 | Ta 98% |
| 2 | 48.6 | 1.46 | B1u | infrared | 4.8 | Po 59%, Ta 37% |
| 3 | 61.1 | 1.83 | B3u | infrared | 5.4 | Po 52%, Ta 45% |
| 4 | 65.7 | 1.97 | B3g | Raman | 7.4 | Y 56%, Po 31% |
| 5 | 66.7 | 2.00 | B1g | Raman | 2.9 | Po 80%, Y 20% |
| 6 | 76.8 | 2.30 | Ag | Raman | 4.4 | Po 64%, Y 21%, Ta 15% |
| 7 | 78.5 | 2.35 | B1u | infrared | 2.4 | Ta 95% |
| 8 | 85.4 | 2.56 | B1g | Raman | 4.5 | Y 76%, Ta 22% |
| 9 | 91.3 | 2.74 | B3g | Raman | 5.2 | Po 52%, Y 28%, Ta 20% |
| 10 | 93.1 | 2.79 | B2u | infrared | 5.0 | Po 56%, Ta 41% |
| 11 | 103.1 | 3.09 | Ag | Raman | 4.6 | Ta 58%, Po 26%, Y 16% |
| 12 | 108.2 | 3.25 | B1u | infrared | 4.0 | Y 77%, Ta 20% |
| 13 | 119.6 | 3.59 | B3u | infrared | 2.8 | Y 84% |
| 14 | 122.2 | 3.66 | Au | silent | 2.0 | Ta 100% |
| 15 | 126.2 | 3.78 | B2u | infrared | 3.0 | Y 88% |
| 16 | 128.8 | 3.86 | B3u | infrared | 2.7 | Y 86% |
| 17 | 130.1 | 3.90 | B3g | Raman | 4.1 | Ta 66%, Y 30% |
| 18 | 133.3 | 3.99 | B1g | Raman | 4.7 | Y 59%, Ta 29% |
| 19 | 134.9 | 4.05 | Ag | Raman | 3.3 | Y 74%, Ta 25% |
| 20 | 142.7 | 4.28 | B1g | Raman | 5.1 | Ta 49%, Y 46% |
| 21 | 144.2 | 4.32 | B1u | infrared | 3.6 | Y 87% |
| 22 | 151.6 | 4.54 | B3g | Raman | 4.3 | Y 85% |
| 23 | 155.0 | 4.65 | B2u | infrared | 3.9 | Ta 71%, Y 24% |
| 24 | 175.1 | 5.25 | Ag | Raman | 2.6 | Y 89% |
| 25 | 175.4 | 5.26 | B1u | infrared | 4.4 | Ta 95% |
| 26 | 179.6 | 5.38 | B2u | infrared | 4.9 | Y 58%, Ta 39% |
| 27 | 179.7 | 5.39 | B3u | infrared | 4.1 | Ta 98% |

The eigenvectors of the lowest and highest modes follow, weighted by mass and of unit length, with one partner of any degenerate set:

| Atom | 32 cm⁻¹ (B2u) | 49 cm⁻¹ (B1u) | 61 cm⁻¹ (B3u) | 180 cm⁻¹ (B2u) | 180 cm⁻¹ (B3u) |
| --- | --- | --- | --- | --- | --- |
| Y1 | 0.000 0.012 0.000 | 0.000 0.000 0.098 | -0.124 0.000 0.000 | 0.000 0.535 0.000 | -0.041 0.000 0.000 |
| Y2 | 0.000 0.012 0.000 | 0.000 0.000 0.098 | -0.124 0.000 0.000 | 0.000 0.535 0.000 | -0.041 0.000 0.000 |
| Y3 | 0.000 0.091 0.000 | 0.000 0.000 -0.110 | -0.048 0.000 0.000 | 0.000 0.076 0.000 | -0.090 0.000 0.000 |
| Y4 | 0.000 0.091 0.000 | 0.000 0.000 -0.110 | -0.048 0.000 0.000 | 0.000 0.076 0.000 | -0.090 0.000 0.000 |
| Ta1 | 0.000 -0.452 -0.368 | 0.000 -0.091 0.290 | 0.358 0.000 0.000 | 0.000 0.010 -0.308 | -0.457 0.000 0.000 |
| Ta2 | 0.000 -0.452 0.368 | 0.000 0.091 0.290 | 0.358 0.000 0.000 | 0.000 0.010 0.308 | -0.457 0.000 0.000 |
| Ta3 | 0.000 0.390 0.000 | 0.000 0.000 0.302 | 0.309 0.000 0.000 | 0.000 -0.316 0.000 | 0.530 0.000 0.000 |
| Ta4 | 0.000 0.390 0.000 | 0.000 0.000 0.302 | 0.309 0.000 0.000 | 0.000 -0.316 0.000 | 0.530 0.000 0.000 |
| Po1 | 0.000 -0.010 0.000 | 0.000 0.000 -0.543 | -0.509 0.000 0.000 | 0.000 -0.114 0.000 | 0.018 0.000 0.000 |
| Po2 | 0.000 -0.010 0.000 | 0.000 0.000 -0.543 | -0.509 0.000 0.000 | 0.000 -0.114 0.000 | 0.018 0.000 0.000 |

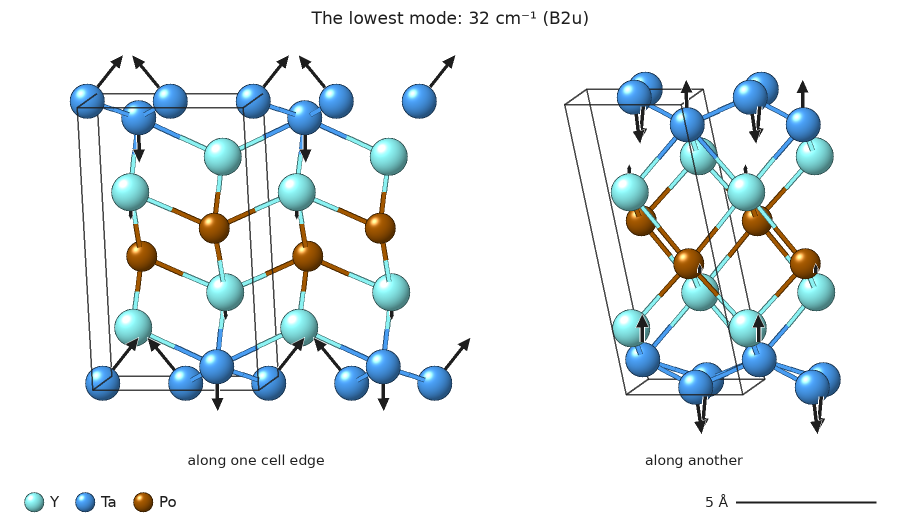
The lowest mode of polymorph S1 of Y2Ta2Po, at 32 cm⁻¹ (B2u). Its kinetic energy and motion: Ta 98%. The arrows give the atoms' displacements, much enlarged and seen along two edges of the cell. Those under 15% of the largest are left out.

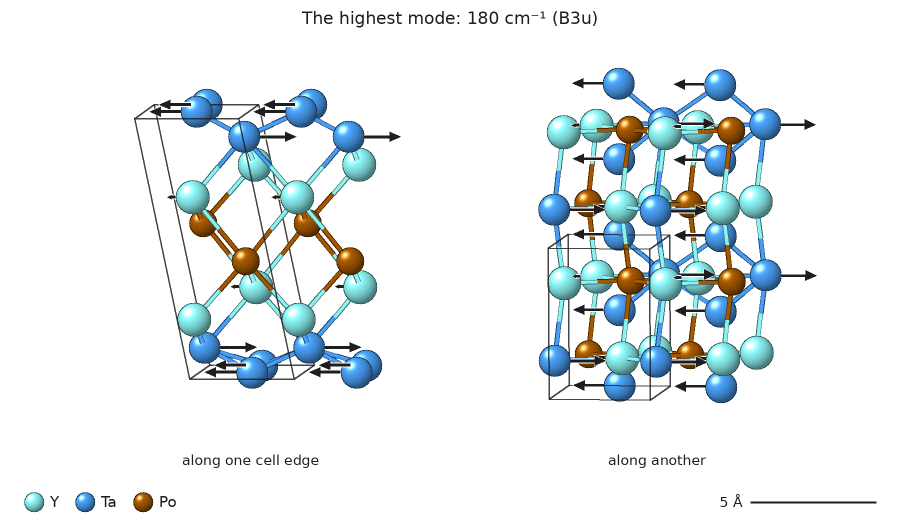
The highest mode of polymorph S1 of Y2Ta2Po, at 180 cm⁻¹ (B3u). Its kinetic energy and motion: Ta 98%. The arrows give the atoms' displacements, much enlarged and seen along two edges of the cell. Those under 15% of the largest are left out.

## Convergence and error bars

To test the settings, a mode was frozen in, by 0.03 Å for the atom that moves most, in both senses. The table has its normal coordinate Q in Å √amu, and the returned forces projected on it, in eV/(Å √amu). The frequency is 521.47 times the root of (F₋ − F₊)/2Q.

| Mode | k-mesh | Cutoff (eV) | Q | F₊ | F₋ | cm⁻¹ |
| --- | --- | --- | --- | --- | --- | --- |
| 32 cm⁻¹ (B2u) | 9×6×4 | 500 | 0.69297 | -0.001137 | 0.001137 | 21.13 |
| 32 cm⁻¹ (B2u) | 13×9×5 | 500 | 0.69297 | -0.005628 | 0.005628 | 46.99 |
| 32 cm⁻¹ (B2u) | 9×6×4 | 650 | 0.69297 | -0.001133 | 0.001134 | 21.09 |
| 180 cm⁻¹ (B3u) | 9×6×4 | 500 | 0.76163 | -0.090419 | 0.090419 | 179.67 |
| 180 cm⁻¹ (B3u) | 13×9×5 | 500 | 0.76163 | -0.090714 | 0.090714 | 179.97 |
| 180 cm⁻¹ (B3u) | 9×6×4 | 650 | 0.76163 | -0.090448 | 0.090448 | 179.70 |

So the mode at 32 cm⁻¹ (B2u) moves by 25.87 for the finer mesh, 0.04 for the higher cutoff, 10.68 for freezing the mode in place of single atoms and 0.09 for the noise in the force constants, which add in quadrature to ±28.0 cm⁻¹.

So the mode at 180 cm⁻¹ (B3u) moves by 0.29 for the finer mesh, 0.03 for the higher cutoff, 0.05 for freezing the mode in place of single atoms and 0.02 for the noise in the force constants, which add in quadrature to ±0.3 cm⁻¹.

The error bars are numerical, and rounded up. They leave out the functional's own error, which is usually the larger, and all effects of temperature.

## Against the learned potential

The search for structures calculated the same modes in its learned interatomic potential, PET-MAD (pet-mad-s v1.6.0), an open potential that learned r²SCAN, and returned the frequencies in the last column.

| Place | DFT (cm⁻¹) | Potential (cm⁻¹) |
| --- | --- | --- |
| 1 | 32 | 48 |
| 2 | 49 | 62 |
| 3 | 61 | 63 |
| 4 | 66 | 67 |
| 5 | 67 | 82 |
| 6 | 77 | 85 |
| 7 | 78 | 86 |
| 8 | 85 | 86 |
| 9 | 91 | 87 |
| 10 | 93 | 95 |
| 11 | 103 | 100 |
| 12 | 108 | 119 |
| 13 | 120 | 120 |
| 14 | 122 | 128 |
| 15 | 126 | 128 |
| 16 | 129 | 130 |
| 17 | 130 | 130 |
| 18 | 133 | 133 |
| 19 | 135 | 134 |
| 20 | 143 | 143 |
| 21 | 144 | 150 |
| 22 | 152 | 153 |
| 23 | 155 | 161 |
| 24 | 175 | 166 |
| 25 | 175 | 167 |
| 26 | 180 | 170 |
| 27 | 180 | 179 |

Paired in order of frequency, the learned potential's 27 optical modes differ from DFT's by 7 cm⁻¹ in root mean square, and by 16 at most. Above 100 cm⁻¹ the potential is 0.3% higher at the median. Its lowest is 48 cm⁻¹ and its highest 179. Each method is on its own relaxed cell.

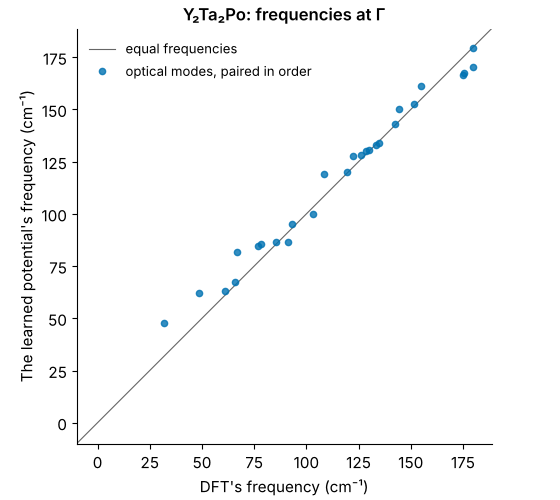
The optical frequencies at Γ of polymorph S1 of Y2Ta2Po, in the learned potential against DFT, paired in order of frequency and not by symmetry. An imaginary frequency is drawn as negative.

```
Our DFT code, r²SCAN+rVV10, a relaxation of the cell and the atoms: 10 atoms (Cmcm at rest), 9×6×4 k-points, 500 eV, 160 s on 16 CPU threads (Intel(R) Xeon(R) Processor @ 2.30GHz)
Our DFT code, r²SCAN+rVV10, the forces and stress at rest: 10 atoms (Cmcm at rest), 9×6×4 k-points, 500 eV, 19 s on 16 CPU threads (Intel(R) Xeon(R) Processor @ 2.30GHz)
Our DFT code, r²SCAN+rVV10, the forces of a displaced cell: 10 atoms (Cmcm at rest), 9×6×4 k-points, 500 eV, 54 s (median of 10 runs) on 16 CPU threads (Intel(R) Xeon(R) Processor @ 2.30GHz)
Our DFT code, r²SCAN+rVV10, the forces of a frozen mode: 10 atoms (Cmcm at rest), 9×6×4 k-points, 500 eV, 45 s (median of 3 runs) on 16 CPU threads (Intel(R) Xeon(R) Processor @ 2.30GHz)
Our DFT code, r²SCAN+rVV10, the forces of a frozen mode: 10 atoms (Cmcm at rest), 13×9×5 k-points, 500 eV, 64 s (median of 4 runs) on 16 CPU threads (Intel(R) Xeon(R) Processor @ 2.30GHz)
Our DFT code, r²SCAN+rVV10, the forces of a frozen mode: 10 atoms (Cmcm at rest), 9×6×4 k-points, 650 eV, 50 s on 16 CPU threads (Intel(R) Xeon(R) Processor)
Our DFT code, r²SCAN+rVV10, the forces of a frozen mode: 10 atoms (Cmcm at rest), 9×6×4 k-points, 650 eV, 60 s (median of 3 runs) on 16 CPU threads (Intel(R) Xeon(R) Processor @ 2.30GHz)
Our DFT code, r²SCAN+rVV10, the forces of a frozen mode: 10 atoms (Cmcm at rest), 9×6×4 k-points, 500 eV, 32 s on 16 CPU threads (Intel(R) Xeon(R) Processor)
```

## Limits

Only Γ was calculated, so these modes say nothing of distortions that enlarge the cell. They are harmonic, at 0 K.
